# The electronic structure of K5Mn5Se3Br9, state by state (part 1 of 2)

The nominal charges in K5Mn5Se3Br9 are K +1, Mn +2, Se -2 and Br -1. A search with a learned interatomic potential found its low states, of which a few were chosen to stand for the rest. The states were relaxed in DFT (VASP 6.6.1, r²SCAN+rVV10, PAW, a cutoff of 600 eV, no spin-orbit coupling and no U), keeping their symmetry. They were picked by the potential's energies, as the lowest states of the close polymorphs and of some unlike ones, with samples of the orderings, so some low states are left out. The relaxations used a coarser k-mesh than the final energies and bands. Spins started parallel, so other magnetic orders weren't tried here. A structure is given by its space group, its conventional cell in Å and degrees, and one atom of each site, with its Wyckoff position and fractional coordinates. Wave vectors and meshes refer to the primitive cell that was calculated, which isn't always the one printed. An atom's neighbours are those within 1.2 times the distance of its nearest, with each distance scaled by the two atoms' covalent radii, and any within the sum of those radii.

F1-1, one ordering of polymorph F1, has 22 atoms in the cell that was calculated.
Its relaxation, from the learned potential's structure, with the volume in Å³/atom, the pressure in GPa, the largest force in eV/Å and the energy in meV/atom above the last step's:
29.596 +0.03 0.063 +0.43
30.191 -0.41 0.063 +1.07
29.635 +0.01 0.012 0.00
Relaxed:
Cm; a 21.670, b 4.191, c 14.994, α 90.0, β 106.7, γ 90.0
K 2a 0.665 0.500 0.349
K 2a 0.735 0.500 0.073
K 2a 0.892 0.500 0.580
K 2a 0.622 0.000 0.791
K 2a 0.958 0.500 0.288
Mn 2a 0.821 0.500 0.814
Mn 2a 0.549 0.500 0.524
Mn 2a 0.706 0.000 0.596
Mn 2a 0.548 0.000 0.051
Mn 2a 0.895 0.000 0.039
Se 2a 0.594 0.000 0.471
Se 2a 0.710 0.500 0.694
Se 2a 0.924 0.500 0.967
Br 2a 0.662 0.000 0.173
Br 2a 0.520 0.500 0.676
Br 2a 0.847 0.000 0.175
Br 2a 0.869 0.000 0.744
Br 2a 0.521 0.500 0.168
Br 2a 0.771 0.000 0.919
Br 2a 0.772 0.000 0.479
Br 2a 0.580 0.500 0.953
Br 2a 0.930 0.000 0.430
K has 7 or 8 Se/Br at 3.17–3.52 Å; Mn has 4 to 6 Se/Br at 2.52–3.02 Å.
By those neighbours, the K polyhedra share corners, edges and faces with one another and form a three-dimensional network; the Mn polyhedra share corners and edges with one another and form chains. All the bonds between cations and anions together form a three-dimensional network.

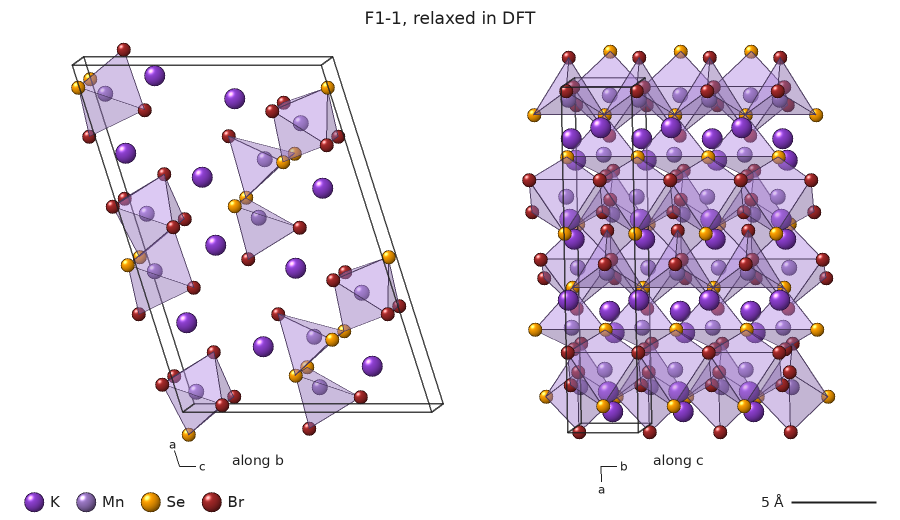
F1-1, relaxed in DFT, seen along b (left) and along c (right), with its conventional cell outlined. Polyhedra are drawn round Mn, and the bonds of K are left out.

F1-32, an ordering of polymorph F1, has 44 atoms in the cell that was calculated.
Relaxed:
P1; a 8.317, b 11.238, c 15.068, α 74.5, β 88.6, γ 78.1
K 0.922 0.326 0.654
K 0.872 0.488 0.926
K 0.814 0.772 0.430
K 0.731 0.219 0.202
K 0.761 0.917 0.722
K 0.413 0.326 0.653
K 0.374 0.489 0.930
K 0.310 0.770 0.429
K 0.234 0.216 0.201
K 0.255 0.924 0.717
Mn 0.855 0.579 0.192
Mn 0.992 0.113 0.454
Mn 0.631 0.451 0.382
Mn 0.678 0.151 0.900
Mn 0.512 0.846 0.957
Mn 0.333 0.605 0.179
Mn 0.467 0.084 0.473
Mn 0.152 0.411 0.405
Mn 0.180 0.146 0.904
Mn 0.042 0.848 0.956
Se 0.955 0.062 0.838
Se 0.910 0.365 0.326
Se 0.206 0.187 0.531
Se 0.456 0.061 0.838
Se 0.404 0.391 0.309
Se 0.279 0.824 0.062
Br 0.698 0.176 0.530
Br 0.647 0.381 0.800
Br 0.029 0.014 0.319
Br 0.563 0.713 0.842
Br 0.585 0.689 0.273
Br 0.633 0.515 0.095
Br 0.618 0.527 0.526
Br 0.012 0.193 0.039
Br 0.533 0.858 0.575
Br 0.781 0.821 0.052
Br 0.152 0.377 0.805
Br 0.526 0.018 0.327
Br 0.065 0.713 0.842
Br 0.054 0.682 0.272
Br 0.112 0.510 0.093
Br 0.118 0.537 0.526
Br 0.516 0.191 0.040
Br 0.024 0.883 0.565
K has 7 or 8 Se/Br at 3.18–3.67 Å; Mn has 4 to 6 Se/Br at 2.48–3.00 Å.
By those neighbours, the K polyhedra share corners, edges and faces with one another and form a three-dimensional network; the Mn polyhedra share corners and edges with one another and form chains. All the bonds between cations and anions together form a three-dimensional network.
Volume 30.16 Å³/atom. Energy +11.9 meV/atom above DFT's lowest, where the learned potential had +11.5 above its own lowest of these.
On the final k-mesh, 3×2×2, the largest force is 0.019 eV/Å.
The gap is 1.92 eV, and the smallest direct one 2.27 eV.
The valence top lies at k = (0.000, 0.000, 0.000) in the calculated cell's axes in the up spin, and is 45% Se p, 42% Mn d and 8% Br p. Its inverse masses along x, y and z are 2.31, 0.02 and 0.06 per electron mass.
The conduction bottom lies at k = (0.333, 0.500, 0.000) in the calculated cell's axes in the down spin, and is 93% Mn d. Its inverse masses along x, y and z are 0.20, 0.05 and 0.01 per electron mass.
The net moment's size is 50.00 μB for the 44 atoms, with Mn 4.30 to 4.38, Br 0.03 to 0.09 and Se 0.05 to 0.08 in the atoms' spheres.
The relaxation and the bands in r²SCAN+rVV10 took 16998 s on 16 CPU cores (AMD EPYC), not counting earlier runs of it.

F1-8, an ordering of polymorph F1, has 44 atoms in the cell that was calculated.
Relaxed:
P1; a 8.247, b 11.146, c 15.044, α 74.4, β 89.9, γ 79.1
K 0.922 0.323 0.652
K 0.883 0.480 0.924
K 0.805 0.779 0.423
K 0.691 0.237 0.207
K 0.773 0.920 0.711
K 0.417 0.329 0.649
K 0.380 0.477 0.930
K 0.307 0.776 0.420
K 0.196 0.238 0.205
K 0.264 0.924 0.712
Mn 0.850 0.610 0.196
Mn 0.979 0.091 0.474
Mn 0.646 0.400 0.407
Mn 0.732 0.134 0.927
Mn 0.538 0.800 0.965
Mn 0.336 0.637 0.187
Mn 0.480 0.084 0.478
Mn 0.155 0.400 0.407
Mn 0.202 0.104 0.937
Mn 0.053 0.825 0.949
Se 0.703 0.181 0.530
Se 0.978 0.049 0.839
Se 0.902 0.395 0.313
Se 0.207 0.181 0.530
Se 0.397 0.415 0.303
Se 0.283 0.856 0.045
Br 0.658 0.357 0.812
Br 0.996 0.031 0.323
Br 0.572 0.707 0.831
Br 0.577 0.723 0.258
Br 0.621 0.547 0.081
Br 0.617 0.536 0.519
Br 0.955 0.181 0.044
Br 0.536 0.851 0.573
Br 0.786 0.849 0.043
Br 0.171 0.335 0.824
Br 0.494 0.031 0.325
Br 0.077 0.701 0.830
Br 0.058 0.725 0.259
Br 0.493 0.044 0.837
Br 0.106 0.545 0.084
Br 0.115 0.537 0.519
Br 0.478 0.171 0.038
Br 0.038 0.856 0.569
K has 7 or 8 Se/Br at 3.17–3.60 Å; Mn has 4 to 6 Se/Br at 2.48–3.05 Å (uncounted ones from 3.13).
By those neighbours, the K polyhedra share corners, edges and faces with one another and form a three-dimensional network; the Mn polyhedra share corners and edges with one another and form chains. All the bonds between cations and anions together form a three-dimensional network.
Volume 29.68 Å³/atom. Energy +7.1 meV/atom above DFT's lowest, where the learned potential had +7.0 above its own lowest of these.
On the final k-mesh, 3×2×2, the largest force is 0.020 eV/Å.
The gap is 1.63 eV, and the smallest direct one 1.97 eV.
The valence top lies at k = (0.000, 0.500, 0.000) in the calculated cell's axes in the up spin, and is 50% Se p, 42% Mn d, 4% Br p and 3% Mn p. Its inverse masses along x, y and z are 2.99, 0.05 and 0.01 per electron mass.
The conduction bottom lies at k = (0.000, 0.500, 0.000) in the calculated cell's axes in the down spin, and is 92% Mn d. Its inverse masses along x, y and z are 0.61, 0.08 and 0.06 per electron mass.
The net moment's size is 50.00 μB for the 44 atoms, with Mn 4.30 to 4.38, Se 0.06 to 0.08 and Br 0.03 to 0.07 in the atoms' spheres.
The relaxation and the bands in r²SCAN+rVV10 took 14576 s on 16 CPU cores (AMD EPYC).

F1-SQS, a special quasirandom structure of polymorph F1, has 44 atoms in the cell that was calculated.
Relaxed:
P1; a 8.304, b 11.270, c 15.394, α 102.6, β 90.2, γ 100.8
K 0.103 0.394 0.337
K 0.128 0.494 0.071
K 0.205 0.778 0.570
K 0.276 0.121 0.857
K 0.238 0.890 0.272
K 0.575 0.320 0.324
K 0.610 0.499 0.068
K 0.704 0.790 0.579
K 0.854 0.221 0.796
K 0.711 0.904 0.268
Mn 0.164 0.582 0.825
Mn 0.027 0.076 0.500
Mn 0.381 0.448 0.605
Mn 0.242 0.162 0.139
Mn 0.454 0.836 0.055
Mn 0.584 0.539 0.826
Mn 0.539 0.130 0.566
Mn 0.852 0.478 0.614
Mn 0.748 0.164 0.083
Mn 0.953 0.868 0.006
Se 0.345 0.378 0.187
Se 0.424 0.705 0.156
Se 0.324 0.448 0.883
Se 0.006 0.094 0.014
Se 0.499 0.055 0.148
Se 0.602 0.365 0.672
Br 0.309 0.204 0.481
Br 0.038 0.035 0.655
Br 0.423 0.665 0.719
Br 0.043 0.103 0.270
Br 0.088 0.385 0.662
Br 0.402 0.548 0.476
Br 0.477 0.915 0.453
Br 0.218 0.814 0.923
Br 0.801 0.191 0.474
Br 0.840 0.380 0.184
Br 0.526 0.021 0.694
Br 0.937 0.750 0.125
Br 0.948 0.691 0.717
Br 0.872 0.510 0.891
Br 0.869 0.541 0.469
Br 0.619 0.219 0.951
Br 0.962 0.855 0.420
Br 0.667 0.784 0.922
K has 5 to 8 Se/Br at 3.07–3.66 Å (uncounted ones from 3.76); Mn has 4 or 5 Se/Br at 2.35–2.95 Å (uncounted ones from 3.03).
By those neighbours, the K polyhedra share corners, edges and faces with one another and form a three-dimensional network; the Mn polyhedra share corners and edges with one another and form chains. All the bonds between cations and anions together form a three-dimensional network.
Volume 31.35 Å³/atom. Energy +99.6 meV/atom above DFT's lowest, where the learned potential had +98.7 above its own lowest of these.
On the final k-mesh, 3×2×2, the largest force is 0.019 eV/Å.
The gap is 0.32 eV, and the smallest direct one 0.77 eV.
The valence top lies at k = (0.000, 0.000, 0.000) in the calculated cell's axes in the up spin, and is 63% Se p, 26% Mn d and 4% Mn p. Its inverse masses along x, y and z are 0.20, 3.08 and 0.00 per electron mass.
The conduction bottom lies at k = (0.333, 0.000, 0.500) in the calculated cell's axes in the down spin, and is 93% Mn d and 3% Br p. Its inverse masses along x, y and z are 0.20, 0.04 and 0.01 per electron mass.
The net moment's size is 50.00 μB for the 44 atoms, with Mn 4.22 to 4.36, Se 0.03 to 0.08 and Br 0.04 to 0.09 in the atoms' spheres.
The relaxation and the bands in r²SCAN+rVV10 took 14177 s on 16 CPU cores (Intel(R) Xeon(R) Processor).

F2-1, one ordering of polymorph F2, has 22 atoms in the cell that was calculated.
Its relaxation, from the learned potential's structure, with the volume in Å³/atom, the pressure in GPa, the largest force in eV/Å and the energy in meV/atom above the last step's:
29.860 +0.06 0.064 +0.48
30.461 -0.34 0.068 +1.12
29.880 +0.05 0.022 0.00
Relaxed:
P1; a 4.155, b 11.164, c 14.753, α 77.8, β 89.5, γ 79.5
K 0.568 0.674 0.353
K 0.405 0.009 0.076
K 0.416 0.964 0.585
K 0.254 0.301 0.774
K 0.256 0.306 0.288
Mn 0.526 0.652 0.826
Mn 0.747 0.313 0.520
Mn 0.107 0.586 0.598
Mn 0.090 0.641 0.071
Mn 0.747 0.350 0.011
Se 0.182 0.445 0.477
Se 0.633 0.529 0.698
Se 0.185 0.486 0.956
Br 0.008 0.800 0.183
Br 0.826 0.153 0.671
Br 0.821 0.188 0.163
Br 0.978 0.798 0.757
Br 0.653 0.519 0.179
Br 0.823 0.169 0.925
Br 0.004 0.795 0.485
Br 0.522 0.769 0.969
Br 0.832 0.143 0.426
K has 7 or 8 Se/Br at 3.14–3.70 Å; Mn has 4 to 6 Se/Br at 2.51–2.93 Å.
By those neighbours, the K polyhedra share corners, edges and faces with one another and form a three-dimensional network; the Mn polyhedra share corners and edges with one another and form chains. All the bonds between cations and anions together form a three-dimensional network.

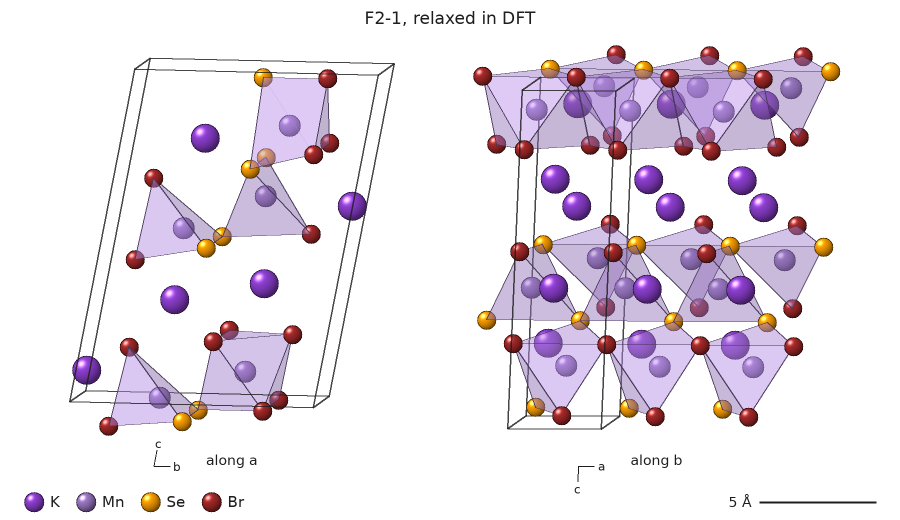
F2-1, relaxed in DFT, seen along a (left) and along b (right), with its conventional cell outlined. Polyhedra are drawn round Mn, and the bonds of K are left out.

